# Inelastic neutron scattering: BaSrMo3PbO9, polymorph F1

The nominal charges in BaSrMo3PbO9 are Ba +2, Sr +2, Mo +4, Pb +2 and O -2.

The phonons here are calculated in the learned interatomic potential that was used for the structure search.

A neutron that creates a phonon loses that phonon's energy, so the scattering at each momentum transfer Q maps the spectrum. For one mode of angular frequency ω and eigenvector e, the strength is |Σ b·exp(−Q·U·Q/2)·(Q·e)/√m|²·(n + 1)·ħ/(2ω). Σ runs over the primitive cell's N atoms, b is the natural element's coherent scattering length in pymatgen's table, U the atom's mean square displacement, m its mass and n the mode's occupation. The dynamical matrix is taken at Q with the atoms' positions in its phases, so e already holds the phase factor through which the atoms interfere. S(Q, E) is the sum of the strengths in an energy bin, averaged over the directions of Q, and divided by N and by the bin's width. Modes under 0.1 THz are left out.

Polymorph F1 is an ensemble of orderings. This covers ordering F1-240 (Pmm2, 60 atoms), ordering F1-34 (Pmm2, 60 atoms) and ordering F1-106 (Pmm2, 60 atoms), which stand for 44%, 29% and 25% of its weight at 300 K, each for itself and for any uncalculated orderings that are assigned to it.

## Ordering F1-240

The phonons are the learned potential's, from a supercell of 3420 atoms. In each of 40 shells of Q, 0.25 1/Å thick, 100 vectors were drawn at random. The table gives S(Q, E) in thousandths of fm² per meV and atom, averaged over ranges of Q in 1/Å. Empty rows are skipped. Below the optical modes the scattering comes from few of the vectors, and is the least sure. Warming fills the low modes, but its thermal factor also weakens every one-phonon line, so the warm spectrum can lie under the cold one at high energies.

| Energy (meV) | 20 K, Q 0 to 2 | 20 K, Q 2 to 4 | 20 K, Q 4 to 6 | 20 K, Q 6 to 8 | 20 K, Q 8 to 10 | 300 K, Q 2 to 10 |
| --- | --- | --- | --- | --- | --- | --- |
| 0.0 to 2.1 | 0.0 | 0.0 | 7.5 | 0.9 | 38.6 | 74.8 |
| 2.1 to 4.2 | 3.8 | 25.7 | 66.5 | 113.3 | 190.9 | 256.3 |
| 4.2 to 6.4 | 5.0 | 34.3 | 92.4 | 173.0 | 258.9 | 284.7 |
| 6.4 to 8.5 | 0.9 | 8.0 | 20.0 | 36.8 | 55.4 | 68.4 |
| 8.5 to 10.6 | 0.5 | 7.5 | 16.8 | 35.1 | 48.1 | 66.3 |
| 10.6 to 12.7 | 2.1 | 23.3 | 66.8 | 118.5 | 170.7 | 190.8 |
| 12.7 to 14.9 | 2.2 | 21.9 | 65.4 | 114.4 | 173.3 | 171.7 |
| 14.9 to 17.0 | 1.0 | 11.9 | 35.5 | 65.2 | 78.9 | 82.6 |
| 17.0 to 19.1 | 1.7 | 18.4 | 47.7 | 83.2 | 114.6 | 106.6 |
| 19.1 to 21.2 | 2.0 | 18.5 | 54.6 | 104.7 | 116.1 | 110.4 |
| 21.2 to 23.4 | 2.1 | 17.8 | 50.6 | 108.7 | 139.6 | 111.3 |
| 23.4 to 25.5 | 1.3 | 11.0 | 26.3 | 47.6 | 74.4 | 53.3 |
| 25.5 to 27.6 | 1.6 | 11.6 | 27.6 | 56.4 | 71.7 | 53.4 |
| 27.6 to 29.7 | 1.6 | 10.5 | 25.9 | 43.2 | 65.0 | 44.1 |
| 29.7 to 31.9 | 0.7 | 8.9 | 20.8 | 44.2 | 59.1 | 39.0 |
| 31.9 to 34.0 | 0.5 | 6.5 | 14.8 | 29.6 | 43.4 | 26.5 |
| 34.0 to 36.1 | 1.7 | 15.2 | 36.2 | 65.8 | 95.0 | 57.0 |
| 36.1 to 38.2 | 1.7 | 13.5 | 33.1 | 62.8 | 92.2 | 52.7 |
| 38.2 to 40.4 | 1.1 | 11.7 | 29.2 | 58.9 | 82.2 | 46.6 |
| 40.4 to 42.5 | 0.6 | 10.4 | 23.2 | 45.3 | 64.1 | 35.8 |
| 42.5 to 44.6 | 1.9 | 14.6 | 36.3 | 65.7 | 103.9 | 53.3 |
| 44.6 to 46.7 | 2.4 | 15.3 | 36.4 | 64.6 | 105.6 | 53.1 |
| 46.7 to 48.9 | 2.1 | 13.4 | 32.7 | 55.7 | 93.1 | 46.5 |
| 48.9 to 51.0 | 2.4 | 12.6 | 32.2 | 56.3 | 84.4 | 44.2 |
| 51.0 to 53.1 | 1.7 | 6.8 | 18.9 | 31.7 | 51.9 | 25.1 |
| 53.1 to 55.2 | 1.2 | 5.5 | 14.3 | 27.5 | 37.9 | 19.5 |
| 55.2 to 57.4 | 1.1 | 6.2 | 14.8 | 27.9 | 42.4 | 20.9 |
| 57.4 to 59.5 | 0.2 | 2.1 | 3.6 | 7.0 | 10.4 | 5.3 |
| 70.1 to 72.2 | 0.3 | 1.0 | 2.7 | 4.3 | 7.3 | 3.5 |
| 72.2 to 74.4 | 1.8 | 7.1 | 19.3 | 33.0 | 55.1 | 25.8 |
| 74.4 to 76.5 | 1.6 | 7.0 | 18.8 | 31.2 | 49.0 | 23.9 |
| 76.5 to 78.6 | 2.6 | 14.0 | 36.8 | 64.8 | 99.3 | 48.6 |
| 78.6 to 80.7 | 1.8 | 13.8 | 40.5 | 67.3 | 110.2 | 52.1 |
| 80.7 to 82.9 | 0.4 | 2.3 | 6.6 | 12.0 | 18.3 | 8.7 |

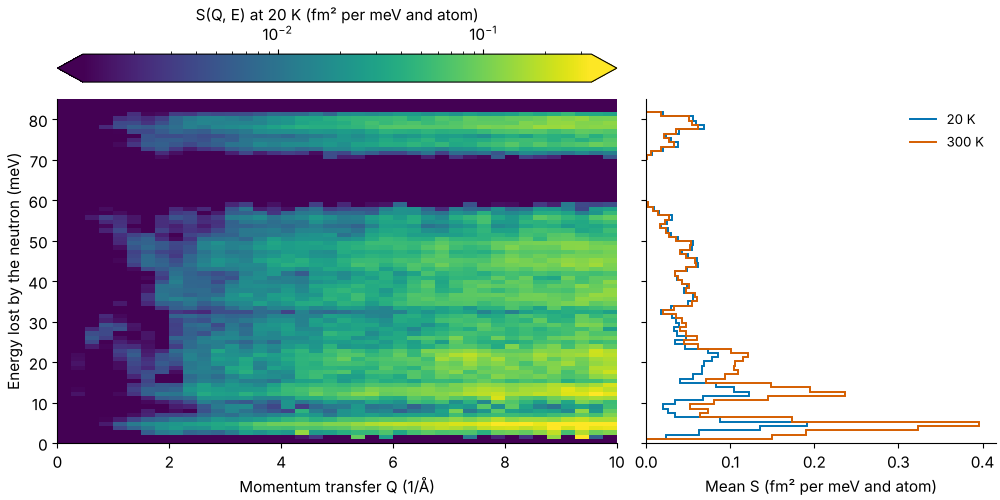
The coherent one-phonon scattering by a powder of ordering F1-240 at 20 K (left, on a logarithmic scale), and its mean over Q from 2 to 10 1/Å at two temperatures (right). The speckle comes from sampling 100 vectors in each shell of Q.

These are the peaks of the mean spectrum at 20 K. A peak is a bin, 1.06 meV wide, that stands over three combined standard errors above the dip between it and any higher one. The search starts after the first bin that lies wholly above 0.1 THz, and at most the ten highest are listed.

| Energy (meV) | THz | S (fm² per meV and atom) | Standard error of S over ten batches of directions |
| --- | --- | --- | --- |
| 4.8 | 1.16 | 0.1915 | ±0.0025 |
| 12.2 | 2.95 | 0.1217 | ±0.0039 |
| 21.8 | 5.27 | 0.0852 | ±0.0026 |
| 26.0 | 6.29 | 0.0468 | ±0.0030 |
| 29.2 | 7.06 | 0.0395 | ±0.0011 |
| 35.6 | 8.61 | 0.0562 | ±0.0011 |
| 44.1 | 10.66 | 0.0616 | ±0.0016 |
| 49.4 | 11.95 | 0.0553 | ±0.0009 |
| 73.8 | 17.85 | 0.0372 | ±0.0009 |
| 78.1 | 18.88 | 0.0684 | ±0.0012 |

## Ordering F1-34

The phonons are the learned potential's, from a supercell of 3420 atoms. In each of 40 shells of Q, 0.25 1/Å thick, 100 vectors were drawn at random. The table gives S(Q, E) in thousandths of fm² per meV and atom, averaged over ranges of Q in 1/Å. Empty rows are skipped. Below the optical modes the scattering comes from few of the vectors, and is the least sure. Warming fills the low modes, but its thermal factor also weakens every one-phonon line, so the warm spectrum can lie under the cold one at high energies.

| Energy (meV) | 20 K, Q 0 to 2 | 20 K, Q 2 to 4 | 20 K, Q 4 to 6 | 20 K, Q 6 to 8 | 20 K, Q 8 to 10 | 300 K, Q 2 to 10 |
| --- | --- | --- | --- | --- | --- | --- |
| 0.0 to 2.2 | 0.0 | 0.0 | 11.6 | 1.0 | 43.1 | 93.4 |
| 2.2 to 4.3 | 3.2 | 23.5 | 56.6 | 104.0 | 168.7 | 231.9 |
| 4.3 to 6.5 | 5.1 | 33.0 | 89.7 | 167.0 | 254.7 | 289.4 |
| 6.5 to 8.6 | 0.8 | 7.0 | 17.3 | 34.5 | 53.3 | 69.5 |
| 8.6 to 10.8 | 0.5 | 7.5 | 18.4 | 39.6 | 48.4 | 69.9 |
| 10.8 to 13.0 | 2.2 | 25.1 | 71.2 | 125.9 | 180.8 | 200.6 |
| 13.0 to 15.1 | 1.8 | 18.4 | 56.1 | 97.8 | 152.5 | 147.2 |
| 15.1 to 17.3 | 1.3 | 15.1 | 42.5 | 73.5 | 97.1 | 97.8 |
| 17.3 to 19.4 | 1.8 | 17.6 | 48.3 | 85.5 | 114.8 | 106.3 |
| 19.4 to 21.6 | 2.1 | 20.4 | 57.8 | 116.2 | 127.7 | 119.6 |
| 21.6 to 23.8 | 1.7 | 14.6 | 40.1 | 87.0 | 118.6 | 90.6 |
| 23.8 to 25.9 | 1.3 | 10.7 | 25.6 | 49.8 | 67.2 | 50.9 |
| 25.9 to 28.1 | 1.7 | 11.5 | 28.6 | 52.4 | 68.2 | 50.9 |
| 28.1 to 30.2 | 1.5 | 11.3 | 27.3 | 46.5 | 73.4 | 47.8 |
| 30.2 to 32.4 | 0.6 | 6.7 | 15.6 | 33.4 | 44.4 | 29.1 |
| 32.4 to 34.6 | 0.7 | 7.6 | 18.0 | 37.3 | 54.5 | 32.8 |
| 34.6 to 36.7 | 2.0 | 17.5 | 41.0 | 76.5 | 107.9 | 64.9 |
| 36.7 to 38.9 | 1.6 | 13.1 | 34.1 | 61.5 | 93.4 | 52.5 |
| 38.9 to 41.1 | 0.8 | 10.3 | 24.7 | 51.2 | 71.3 | 40.0 |
| 41.1 to 43.2 | 0.7 | 10.4 | 22.4 | 45.1 | 64.7 | 35.3 |
| 43.2 to 45.4 | 2.3 | 15.7 | 39.5 | 70.1 | 113.2 | 57.8 |
| 45.4 to 47.5 | 2.0 | 13.4 | 31.8 | 54.6 | 88.3 | 45.2 |
| 47.5 to 49.7 | 3.0 | 17.0 | 42.3 | 72.9 | 117.8 | 59.6 |
| 49.7 to 51.9 | 1.7 | 8.3 | 23.1 | 38.8 | 60.4 | 30.7 |
| 51.9 to 54.0 | 1.4 | 5.9 | 14.9 | 27.5 | 41.9 | 20.5 |
| 54.0 to 56.2 | 1.3 | 7.1 | 17.6 | 33.3 | 46.9 | 24.0 |
| 56.2 to 58.3 | 0.5 | 3.8 | 8.3 | 16.0 | 25.4 | 12.1 |
| 58.3 to 60.5 | 0.1 | 0.6 | 0.8 | 1.7 | 2.3 | 1.2 |
| 69.1 to 71.3 | 0.0 | 0.0 | 0.2 | 0.5 | 0.6 | 0.3 |
| 71.3 to 73.5 | 1.6 | 5.8 | 16.5 | 27.7 | 46.5 | 21.9 |
| 73.5 to 75.6 | 2.3 | 9.8 | 25.4 | 42.8 | 68.9 | 33.3 |
| 75.6 to 77.8 | 1.7 | 10.8 | 27.9 | 49.8 | 75.6 | 37.2 |
| 77.8 to 79.9 | 1.0 | 7.0 | 21.6 | 34.9 | 57.2 | 27.2 |
| 79.9 to 82.1 | 0.9 | 6.4 | 18.3 | 30.7 | 48.5 | 23.2 |
| 82.1 to 84.3 | 0.8 | 4.8 | 12.9 | 23.0 | 36.6 | 17.1 |

These are the peaks of the mean spectrum at 20 K. A peak is a bin, 1.08 meV wide, that stands over three combined standard errors above the dip between it and any higher one. The search starts after the first bin that lies wholly above 0.1 THz, and at most the ten highest are listed.

| Energy (meV) | THz | S (fm² per meV and atom) | Standard error of S over ten batches of directions |
| --- | --- | --- | --- |
| 3.8 | 0.91 | 0.1619 | ±0.0029 |
| 12.4 | 3.00 | 0.1229 | ±0.0034 |
| 21.1 | 5.09 | 0.0816 | ±0.0030 |
| 26.5 | 6.40 | 0.0477 | ±0.0033 |
| 29.7 | 7.18 | 0.0411 | ±0.0017 |
| 36.2 | 8.75 | 0.0656 | ±0.0018 |
| 44.8 | 10.84 | 0.0615 | ±0.0016 |
| 49.2 | 11.89 | 0.0685 | ±0.0013 |
| 76.2 | 18.42 | 0.0532 | ±0.0006 |
| 82.6 | 19.98 | 0.0386 | ±0.0006 |

## Ordering F1-106

The phonons are the learned potential's, from a supercell of 3420 atoms. In each of 40 shells of Q, 0.25 1/Å thick, 100 vectors were drawn at random. The table gives S(Q, E) in thousandths of fm² per meV and atom, averaged over ranges of Q in 1/Å. Empty rows are skipped. Below the optical modes the scattering comes from few of the vectors, and is the least sure. Warming fills the low modes, but its thermal factor also weakens every one-phonon line, so the warm spectrum can lie under the cold one at high energies.

| Energy (meV) | 20 K, Q 0 to 2 | 20 K, Q 2 to 4 | 20 K, Q 4 to 6 | 20 K, Q 6 to 8 | 20 K, Q 8 to 10 | 300 K, Q 2 to 10 |
| --- | --- | --- | --- | --- | --- | --- |
| 0.0 to 2.2 | 0.0 | 0.0 | 10.1 | 0.8 | 41.6 | 86.1 |
| 2.2 to 4.3 | 4.1 | 28.2 | 72.1 | 126.6 | 208.6 | 276.9 |
| 4.3 to 6.5 | 4.9 | 32.5 | 87.5 | 164.6 | 246.2 | 264.6 |
| 6.5 to 8.7 | 0.6 | 6.1 | 14.7 | 26.7 | 41.5 | 60.4 |
| 8.7 to 10.8 | 0.5 | 7.3 | 17.2 | 37.8 | 47.1 | 67.1 |
| 10.8 to 13.0 | 2.1 | 24.6 | 71.4 | 124.3 | 181.5 | 200.1 |
| 13.0 to 15.1 | 1.8 | 19.4 | 57.2 | 101.3 | 154.5 | 150.4 |
| 15.1 to 17.3 | 1.3 | 14.6 | 43.8 | 73.4 | 95.4 | 97.5 |
| 17.3 to 19.5 | 1.8 | 17.6 | 45.2 | 86.9 | 112.7 | 104.6 |
| 19.5 to 21.6 | 2.1 | 19.2 | 56.1 | 109.2 | 123.9 | 114.5 |
| 21.6 to 23.8 | 1.7 | 14.6 | 38.8 | 86.1 | 116.0 | 89.4 |
| 23.8 to 26.0 | 1.3 | 10.2 | 25.5 | 49.1 | 65.1 | 49.8 |
| 26.0 to 28.1 | 1.6 | 11.4 | 28.1 | 51.0 | 69.2 | 50.6 |
| 28.1 to 30.3 | 1.6 | 11.9 | 28.2 | 47.9 | 73.9 | 49.0 |
| 30.3 to 32.4 | 0.6 | 7.3 | 17.2 | 39.0 | 49.8 | 33.0 |
| 32.4 to 34.6 | 0.7 | 7.8 | 19.0 | 35.7 | 54.4 | 32.6 |
| 34.6 to 36.8 | 1.8 | 16.3 | 38.6 | 73.6 | 105.1 | 62.3 |
| 36.8 to 38.9 | 1.9 | 14.7 | 37.2 | 67.5 | 97.6 | 56.5 |
| 38.9 to 41.1 | 0.8 | 10.5 | 25.2 | 51.5 | 72.0 | 40.4 |
| 41.1 to 43.3 | 0.8 | 10.5 | 23.7 | 47.7 | 68.7 | 37.2 |
| 43.3 to 45.4 | 2.1 | 14.7 | 36.4 | 63.3 | 105.5 | 53.1 |
| 45.4 to 47.6 | 2.7 | 17.1 | 40.3 | 70.5 | 115.0 | 58.4 |
| 47.6 to 49.7 | 2.7 | 15.2 | 38.2 | 66.0 | 103.2 | 53.0 |
| 49.7 to 51.9 | 1.4 | 6.0 | 17.0 | 28.7 | 47.7 | 23.2 |
| 51.9 to 54.1 | 1.6 | 6.5 | 18.9 | 33.6 | 47.9 | 24.4 |
| 54.1 to 56.2 | 1.3 | 7.8 | 17.1 | 32.7 | 49.5 | 24.4 |
| 56.2 to 58.4 | 0.4 | 3.1 | 6.7 | 13.4 | 18.6 | 9.5 |
| 58.4 to 60.6 | 0.0 | 0.5 | 0.6 | 1.1 | 2.1 | 1.0 |
| 69.2 to 71.4 | 0.0 | 0.1 | 0.4 | 0.9 | 1.2 | 0.6 |
| 71.4 to 73.5 | 1.6 | 5.9 | 16.7 | 28.5 | 46.7 | 22.3 |
| 73.5 to 75.7 | 2.5 | 10.5 | 27.2 | 46.4 | 74.5 | 36.1 |
| 75.7 to 77.9 | 1.4 | 9.5 | 24.8 | 43.9 | 68.9 | 33.4 |
| 77.9 to 80.0 | 1.0 | 7.0 | 20.8 | 33.3 | 53.5 | 25.7 |
| 80.0 to 82.2 | 0.9 | 6.3 | 18.7 | 31.4 | 48.4 | 23.4 |
| 82.2 to 84.3 | 0.8 | 5.1 | 13.9 | 24.6 | 40.2 | 18.5 |

These are the peaks of the mean spectrum at 20 K. A peak is a bin, 1.08 meV wide, that stands over three combined standard errors above the dip between it and any higher one. The search starts after the first bin that lies wholly above 0.1 THz, and at most the ten highest are listed.

| Energy (meV) | THz | S (fm² per meV and atom) | Standard error of S over ten batches of directions |
| --- | --- | --- | --- |
| 3.8 | 0.92 | 0.1613 | ±0.0031 |
| 12.4 | 3.01 | 0.1235 | ±0.0045 |
| 21.1 | 5.10 | 0.0798 | ±0.0040 |
| 36.2 | 8.76 | 0.0685 | ±0.0018 |
| 47.0 | 11.37 | 0.0648 | ±0.0012 |
| 49.2 | 11.90 | 0.0702 | ±0.0015 |
| 53.5 | 12.94 | 0.0303 | ±0.0008 |
| 76.2 | 18.43 | 0.0493 | ±0.0005 |
| 79.5 | 19.22 | 0.0366 | ±0.0007 |
| 82.7 | 20.00 | 0.0419 | ±0.0008 |

## Limits

As a test, six supercells were drawn from the harmonic phonons' own distribution of displacements, with zero-point motion. This is the rms force that the harmonic constants miss in them, as a share of the whole, at the first of 100, 300 and 600 K where it passes 40%. The test's supercell is smaller than the phonons', and has harmonic constants of its own. A large share need not shift an element's mean frequency much.

| T (K) | All atoms of ordering F1-240 | Mo | Sr | Ba | Pb | O |
| --- | --- | --- | --- | --- | --- | --- |
| 300 | 25% | 25% | 28% | 20% | 65% | 21% |

| T (K) | All atoms of ordering F1-34 | Mo | Sr | Ba | Pb | O |
| --- | --- | --- | --- | --- | --- | --- |
| 300 | 23% | 24% | 27% | 21% | 52% | 19% |

| T (K) | All atoms of ordering F1-106 | Mo | Ba | Sr | Pb | O |
| --- | --- | --- | --- | --- | --- | --- |
| 300 | 23% | 24% | 20% | 30% | 58% | 19% |

The bars cover the sampling alone. Incoherent scattering, absorption, scattering by several phonons and the modes' widths are left out, as is which Q and E an instrument can reach. For Pb in ordering F1-240 65% of the rms force isn't harmonic at 300 K, so that element's motion is rough from there. For Pb in ordering F1-34 52% of the rms force isn't harmonic at 300 K, so that element's motion is rough from there. For Pb in ordering F1-106 58% of the rms force isn't harmonic at 300 K, so that element's motion is rough from there. No separate long-range electric term is added to the phonons, so the splitting of longitudinal from transverse optical modes is missing at Γ and rough near it. The potential has no spins, and magnetic scattering is left out.
